# Surface energies, cleavage and equilibrium shape: K3Np5Br28, polymorph S101

The nominal charges in K3Np5Br28 are K +1, Np +5 and Br -1.

## Set-up

The slabs are cut from polymorph S101, as DFT relaxed it. Miller indices refer to the conventional P1 cell with a = 6.995, b = 12.647 and c = 15.540 Å, α = 74.7°, β = 89.8° and γ = 76.4°.

A face's energy γ is what it costs to make a unit of its area, found from a slab with two faces: γ = (E_slab − N e_crystal)/2A, where the slab has N atoms and A is the area of one side. It sets which faces a crystal shows, where it cleaves, and how much small particles or thin films pay for their surface.

The many faces and cuts are ranked first in PET-OMat, an open machine-learned potential trained on PBE and PBE+U, with the D3 dispersion correction added. The faces tried are the lattice's densest planes and those whose planes of atoms lie furthest apart. Each is cut between every two planes of atoms, through a plane whose atoms can be shared between the two sides, and along the path that breaks the weakest bonds, which needn't be flat. Every slab has the crystal's own composition. The lowest cuts are relaxed with their middle held, first in their own symmetry and then after a random shake of 0.1 Å.

## The ranking in PET-OMat

| Face | Spacing of lattice planes (Å) | Widest empty space between planes of atoms (Å) | Faces of its kind, with their opposites |
| --- | --- | --- | --- |
| (001) | 14.96 | 1.32 | 2 |
| (010) | 11.83 | 1.04 | 2 |
| (011) | 10.81 | 1.09 | 2 |
| (0 1 −1) | 8.26 | 0.79 | 2 |
| (012) | 7.28 | 0.64 | 2 |
| (100) | 6.79 | 0.67 | 2 |
| (110) | 6.62 | 0.74 | 2 |
| (1 0 −1) | 6.33 | 1.11 | 2 |
| (111) | 6.27 | 0.63 | 2 |
| (021) | 6.09 | 1.89 | 2 |

For the cuts that were relaxed the program returned the following, with energies in J/m². Each relaxation has at most 90 steps, and a shake is kept only if it gains over 0.02 J/m² and 4%. A result is rejected if an atom moves over 3 Å, atoms come too close, the slab swells by 2.4 Å or its surface energy falls below −0.03 J/m², which may also drop a real reconstruction. Broken bonds are counted for one surface cell, whose area is given. A bond's cutoff is put in the widest gap among that pair's distances in the crystal, between 1.15 and 1.4 times the shortest, which gives 4.18 Å for K–Br and 3.30 Å for Np–Br.

| Face | Atoms | Area (Å²) | Like sides | Broken bonds | Largest move (Å) | As cut | Relaxed | Shaken |
| --- | --- | --- | --- | --- | --- | --- | --- | --- |
| (021) | 72 | 211.0 | no | 8 K–Br | 0.36 | 0.114 | 0.107 | 0.107 |
| (011) | 72 | 118.9 | no | 5 K–Br | 0.71 | 0.125 | 0.111 | 0.111 |
| (010) | 72 | 108.7 | no | 3 K–Br | 1.34 | 0.129 | 0.112 | 0.112 |
| (1 0 −1) | 72 | 203.2 | no | 9 K–Br | 0.61 | 0.127 | 0.119 | 0.119 |
| (1 0 −1) | 144 | 406.4 | no | 18 K–Br | 0.83 | 0.128 | 0.119 | 0.119 |
| (1 0 −1) | 72 | 203.2 | no | 9 K–Br | 0.82 | 0.129 | 0.119 | 0.119 |
| (0 1 −1) | 72 | 155.8 | no | 6 K–Br | 0.50 | 0.128 | 0.120 | 0.120 |
| (001) | 36 | 86.0 | no | 4 K–Br | 0.70 | 0.143 | 0.121 | 0.121 |
| (010) | 72 | 108.7 | no | 5 K–Br | 0.33 | 0.137 | 0.123 | 0.123 |
| (100) | 72 | 189.6 | no | 8 K–Br | 1.02 | 0.138 | 0.125 | 0.125 |
| (111) | 72 | 205.1 | no | 10 K–Br | 0.57 | 0.140 | 0.130 | 0.130 |
| (011) | 72 | 118.9 | no | 6 K–Br | 1.13 | 0.148 | 0.130 | 0.130 |
| (011) | 72 | 118.9 | no | 6 K–Br | 0.95 | 0.152 | 0.131 | 0.131 |
| (110) | 72 | 194.2 | no | 9 K–Br | 0.24 | 0.142 | 0.134 | 0.134 |
| (021) | 144 | 422.0 | no | 19 K–Br, 1 Np–Br | 2.60 | 0.153 | 0.136 | 0.136 |
| (012) | 72 | 176.8 | no | 10 K–Br | 1.08 | 0.158 | 0.137 | 0.136 |
| (012) | 72 | 176.8 | no | 10 K–Br | 0.55 | 0.156 | 0.138 | 0.138 |
| (110) | 72 | 194.2 | no | 9 K–Br | 0.62 | 0.155 | 0.139 | 0.139 |
| (021) | 144 | 422.0 | no | 19 K–Br, 1 Np–Br | 1.11 | 0.158 | 0.143 | 0.143 |
| (021) | 144 | 422.0 | no | 21 K–Br, 1 Np–Br | 1.99 | 0.167 | 0.144 | 0.144 |
| (1 0 −1) | 72 | 203.2 | no | 7 K–Br | 1.61 | 0.156 | 0.145 | 0.145 |
| (100) | 72 | 189.6 | no | 8 K–Br | 1.28 | 0.160 | 0.147 | 0.147 |
| (110) | 72 | 194.2 | no | 12 K–Br | 0.86 | 0.160 | 0.148 | 0.148 |
| (011) | 72 | 118.9 | no | 2 Np–Br, 3 K–Br | 2.68 | 0.389 | 0.175 | rejected |
| (0 1 −1) | 144 | 311.6 | no | 4 Np–Br, 18 K–Br | 2.07 | 0.347 | 0.213 | 0.194 |
| (0 1 −1) | 72 | 155.8 | no | 2 Np–Br, 9 K–Br | 2.07 | 0.347 | 0.213 | 0.194 |
| (001) | 72 | 172.0 | no | 2 Np–Br, 6 K–Br | 2.01 | 0.284 | 0.238 | 0.238 |
| (001) | 36 | 86.0 | no | 1 Np–Br, 3 K–Br | 2.02 | 0.284 | 0.238 | 0.238 |
| (010) | 72 | 108.7 | no | 2 Np–Br, 2 K–Br | 1.48 | 0.379 | 0.252 (cut to 40 steps, as more were rejected) | rejected |
| (010) | 144 | 217.4 | no | 4 Np–Br, 3 K–Br | 1.85 | 0.382 | 0.256 (cut to 40 steps, as more were rejected) | rejected |
| (011) | 72 | 118.9 | no | 2 Np–Br, 6 K–Br | 1.80 | 0.383 | 0.258 (cut to 40 steps, as more were rejected) | rejected |
| (010) | 144 | 217.4 | no | 4 Np–Br, 3 K–Br | 1.91 | 0.387 | 0.261 (cut to 40 steps, as more were rejected) | rejected |
| (001) | 36 | 86.0 | no | 1 Np–Br, 4 K–Br | 1.41 | 0.311 | 0.269 | 0.269 |
| (111) | 72 | 205.1 | no | 9 K–Br, 4 Np–Br | 1.98 | 0.442 | 0.273 (cut to 40 steps, as more were rejected) | rejected |
| (011) | 72 | 118.9 | no | 3 K–Br, 3 Np–Br | 2.85 | 0.379 | 0.277 | 0.277 |
| (100) | 144 | 379.1 | no | 8 Np–Br, 23 K–Br | 2.92 | 0.476 | 0.288 | rejected |
| (0 1 −1) | 72 | 155.8 | no | 6 K–Br, 2 Np–Br | 0.92 | 0.344 | 0.300 | 0.300 |
| (0 1 −1) | 72 | 155.8 | no | 10 K–Br, 2 Np–Br | 2.63 | 0.381 | 0.303 | 0.302 |
| (110) | 72 | 194.2 | no | 3 Np–Br, 5 K–Br | 1.05 | 0.353 | 0.308 | 0.308 |
| (110) | 144 | 388.5 | no | 7 Np–Br, 10 K–Br | 2.18 | 0.396 | 0.310 | 0.309 |
| (111) | 144 | 410.3 | no | 8 Np–Br, 12 K–Br | 2.78 | 0.434 | 0.314 | 0.314 |
| (111) | 72 | 205.1 | no | 4 Np–Br, 6 K–Br | 2.77 | 0.434 | 0.314 | 0.314 |
| (012) | 144 | 353.6 | no | 17 K–Br, 7 Np–Br | 2.53 | 0.430 | 0.327 (cut to 40 steps, as more were rejected) | rejected |
| (110) | 72 | 194.2 | no | 7 K–Br, 3 Np–Br | 1.75 | 0.389 | 0.329 | 0.329 |
| (012) | 72 | 176.8 | no | 9 K–Br, 3 Np–Br | 1.26 | 0.381 | 0.334 | 0.334 |
| (012) | 144 | 353.6 | no | 7 Np–Br, 14 K–Br | 1.99 | 0.431 | 0.336 | 0.336 |
| (012) | 72 | 176.8 | no | 3 Np–Br, 7 K–Br | 1.00 | 0.384 | 0.344 (cut to 40 steps, as more were rejected) | rejected |
| (100) | 144 | 379.1 | no | 7 Np–Br, 21 K–Br | 0.92 | 0.472 | 0.365 (cut to 15 steps, as more were rejected) | rejected |

A face's best cut is its lowest, though a tie within 5% goes to one with like sides, and then to the one with fewest atoms. The whole ranking took 10 minutes on a machine with 16 CPU cores.

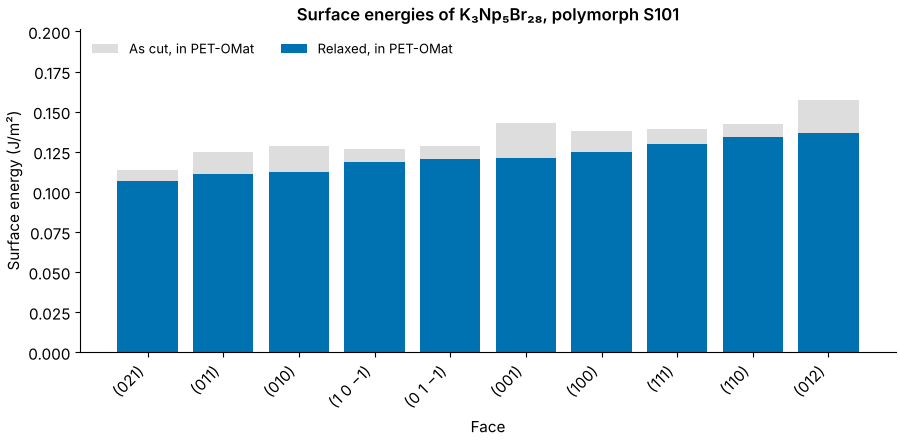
The energy of each face's best cut, before and after relaxing in PET-OMat.

## The equilibrium shape

By Wulff's construction, the shape of least surface energy for its volume has each face at a distance from the centre in proportion to its γ. A face whose plane lies outside the others' doesn't appear. Where a slab's sides differ, both get their mean energy.

| Face | γ (J/m²) | Share of the area |
| --- | --- | --- |
| (021) | 0.107 | 11% |
| (011) | 0.111 | 12% |
| (010) | 0.112 | 10% |
| (1 0 −1) | 0.119 | 15% |
| (0 1 −1) | 0.120 | 12% |
| (001) | 0.121 | 16% |
| (100) | 0.125 | 10% |
| (111) | 0.130 | 10% |
| (110) | 0.134 | 5% |
| (012) | 0.137 | none |

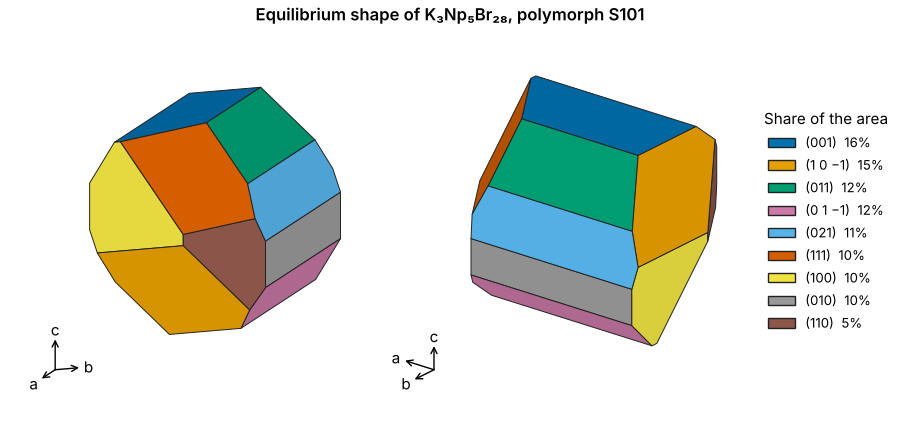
The equilibrium shape by Wulff's construction from PET-OMat's surface energies, seen from two directions. Faces that symmetry makes equal share a colour with their opposites, and the arrows are the cell's edges.

The mean over the area is Σ share × γ = 0.119 J/m², and the faces' spread about it is 6% of that. With the distances in units of γ, the shape has an area of 0.2399 and a volume of 0.009511, so its shape factor A/V^(2/3) is 5.34, against (36π)^(1/3) = 4.84 for a sphere. The crystal has 35.73 Å³ an atom, so a particle whose volume is that of a cube of side L has a surface energy per atom of 7.42 meV/Å² × 5.34 × 35.73 Å³/L, which is 28 meV for 5 nm, 7 meV for 20 nm and 1 meV for 100 nm.

## The slabs' thickness

Low cuts are relaxed again in PET-OMat, and then with more repeats and a deeper skin of free atoms. They aren't shaken, so they can lie above the ranking's values. It returned:

| Face | Atoms | Thickness (Å) | Energy (eV) | Crystal's energy per atom (eV) | γ (J/m²) |
| --- | --- | --- | --- | --- | --- |
| (021) | 72 | 10.30 | −328.0088 | −4.594715 | 0.1067 |
| (021) | 108 | 16.39 | −493.6417 | −4.594715 | 0.0982 |
| (001) | 36 | 16.04 | −164.1220 | −4.595024 | 0.1210 |
| (001) | 72 | 31.00 | −329.5685 | −4.595024 | 0.1186 |
| (001) | 108 | 45.95 | −494.9915 | −4.595024 | 0.1184 |

## Result

No slab was finished in DFT. In PET-OMat the lowest face is (021) at 0.11 J/m². Its cut breaks 8 K–Br bonds in each surface cell. Making two such faces takes 2γ = 0.21 J/m², or 13 meV/Å². In PET-OMat the 10 faces run from 0.11 to 0.14 J/m².

By PET-OMat's energies the equilibrium crystal has the most area on (001) (16% of its area), (1 0 −1) (15%) and (011) (12%), with a mean of 0.12 J/m².

## Limits

The faces are clean, in vacuum and at 0 K, and have the crystal's own composition. A rearrangement that one shake missed, a reconstruction in a larger cell, another termination or adsorbed molecules could lower them. (001) has no DFT value, since its run didn't finish. (021) has no DFT value, since its run didn't finish. PET-OMat's values have no error bar, and it has no explicit spins, though this crystal is a magnet. Spin–orbit coupling is left out, though it is strong in Np.
